# Core-level photoemission: Fr5Hg, polymorph S147

Fr5Hg is treated as an alloy, with no charges.

A core electron's binding energy is the cost of taking it out, and has two parts. The first is the depth of its level in the ground state, which follows the electrostatic potential at the atom. The second is the energy that the other electrons gain as they screen the hole. The second's change between crystals can outweigh the first's, so both are calculated. What the hole adds to the depth is E(hole) − E(ground) + the level in that supercell + the images' correction, or in a metal less the Fermi level in place of that correction. Softer PAW files move the zero of all levels, so a supercell's level differs from that in the crystal's own cell.

The depths come from the crystal's own cell, in r²SCAN at a cutoff of 500 eV, on the structure that r²SCAN+rVV10 relaxed. They are repeated in LAK, a meta-GGA of another design, for an error bar. A level includes exchange and correlation, and feels the potential over its own shell, so its shifts differ from shell to shell, and from those of the electrostatic potential at the core. The holes are made one at a time in supercells, in the same functional at 450 eV with the atoms held, and with softer PAW files for the atoms that only screen. They are made on sites that are picked to differ in depth and in neighbours, and each other site takes the screening of the one that is most like it in both.

Every energy with a hole holds a constant of that atom's PAW file, so the sums below aren't binding energies, and only their differences between crystals or sites have meaning. Each crystal's energies are counted from its own valence top, or from its Fermi level if it has no gap. A spectrometer counts from the Fermi level, whose place in a gap depends on the sample, so a measurement would shift all of one insulator's lines together, and their spacings are the safer test. Spin–orbit partners, multiplets and satellites aren't calculated.

Polymorph S147 has the space group P1 and 24 atoms in its cell. Taken as metals: Fr5Hg, Fr, FrHg2.

For reference, Fr and FrHg2 are relaxed in the same way and put through the same calculation. They made up the lowest mixture of competing phases at 0 K in the learned potential of the structure search. DFT may favour another mixture, so a sample that split could hold other phases, with other spectra.

## Fr5Hg, polymorph S147

Within 0.02 Å its space group is P1, and its cell of 24 atoms has these vectors in Å, which fix x, y and z: a₁ = (5.2714, -0.0141, 0.0828); a₂ = (0.0440, 9.5188, -0.0948); a₃ = (0.8755, -0.0459, 44.6240). Each atom's number in VASP's tables for this cell (a supercell has its own), its site and its fractional coordinates are:

```
  1 Hg1   0.24760 0.79955 0.33310
  2 Hg2   0.24211 0.13017 0.33417
  3 Hg3   0.74324 0.29992 0.33431
  4 Hg4   0.74912 0.63074 0.33306
  5 Fr1   0.58298 0.05775 0.88158
  6 Fr2   0.44380 0.75454 0.98259
  7 Fr3   0.19427 0.16111 0.68202
  8 Fr4   0.12068 0.84812 0.78277
  9 Fr5   0.77806 0.25996 0.48088
 10 Fr6   0.70174 0.95321 0.58226
 11 Fr7   0.72329 0.96494 0.38623
 12 Fr8   0.76615 0.96465 0.28067
 13 Fr9   0.38707 0.46100 0.08158
 14 Fr10  0.32776 0.15197 0.18293
 15 Fr11  0.05842 0.55826 0.88259
 16 Fr12  0.97322 0.25340 0.98137
 17 Fr13  0.68579 0.66363 0.68204
 18 Fr14  0.59978 0.34785 0.78212
 19 Fr15  0.26959 0.76236 0.48289
 20 Fr16  0.20195 0.45224 0.57998
 21 Fr17  0.23510 0.47144 0.38697
 22 Fr18  0.25673 0.46000 0.28100
 23 Fr19  0.88544 0.95932 0.08438
 24 Fr20  0.80903 0.65032 0.18555
```

| Site | Atoms in the cell | Neighbours (within 1.2 times either atom's nearest, as they are or scaled by covalent radii, with no atom but hydrogen between; a cation among anions lists only those) |
| --- | --- | --- |
| Hg1 | 1 | 3 Hg at 3.08–3.15 Å; 6 Fr at 3.84–3.96 Å |
| Hg2 | 1 | 3 Hg at 3.08–3.15 Å; 6 Fr at 3.85–3.99 Å |
| Hg3 | 1 | 3 Hg at 3.08–3.15 Å; 6 Fr at 3.85–3.97 Å |
| Hg4 | 1 | 3 Hg at 3.08–3.15 Å; 6 Fr at 3.83–3.97 Å |
| Fr1 | 1 | 8 Fr at 5.25–5.47 Å |
| Fr2 | 1 | 7 Fr at 5.25–5.41 Å |
| Fr3 | 1 | 10 Fr at 5.27–5.48 Å |
| Fr4 | 1 | 9 Fr at 5.27–5.49 Å |
| Fr5 | 1 | 10 Fr at 5.06–5.48 Å |
| Fr6 | 1 | 10 Fr at 5.26–5.46 Å |
| Fr7 | 1 | 6 Hg at 3.84–3.96 Å; 1 Fr at 4.71 Å; 7 Fr at 5.06–5.46 Å |
| Fr8 | 1 | 6 Hg at 3.85–3.97 Å; 1 Fr at 4.71 Å; 7 Fr at 5.17–5.45 Å |
| Fr9 | 1 | 9 Fr at 5.25–5.46 Å |
| Fr10 | 1 | 10 Fr at 5.24–5.50 Å |
| Fr11 | 1 | 7 Fr at 5.27–5.39 Å |
| Fr12 | 1 | 8 Fr at 5.27–5.41 Å |
| Fr13 | 1 | 9 Fr at 5.26–5.48 Å |
| Fr14 | 1 | 8 Fr at 5.25–5.49 Å |
| Fr15 | 1 | 10 Fr at 5.08–5.48 Å |
| Fr16 | 1 | 9 Fr at 5.27–5.45 Å |
| Fr17 | 1 | 6 Hg at 3.85–3.99 Å; 1 Fr at 4.73 Å; 7 Fr at 5.08–5.46 Å |
| Fr18 | 1 | 6 Hg at 3.83–3.96 Å; 1 Fr at 4.73 Å; 8 Fr at 5.24–5.45 Å |
| Fr19 | 1 | 10 Fr at 5.27–5.50 Å |
| Fr20 | 1 | 9 Fr at 5.17–5.47 Å |

The ground state in r²SCAN, on a 6×4×1 mesh, where the Fermi level is at 1.2980 eV. Its core levels, by atom, are:

```
       N       E                     dE             d eps       ncg     rms          rms(c)
DAV:  12    -0.144712475437E+04   -0.41282E-05   -0.10058E-05  3304   0.106E-02
   1 F= -.14471248E+04 E0= -.14470656E+04  d E =-.118223E+00

the core state eigenenergies are
   1-  1s -83359.8810  2s -14815.0489  2p -12782.9040  3s  -3533.6639  3p  -2944.9399
       3d  -2327.5613  4s   -786.7599  4p   -592.6927  4d   -362.2138  4f   -106.4953
   2-  1s -83359.8773  2s -14815.0450  2p -12782.9001  3s  -3533.6599  3p  -2944.9358
       3d  -2327.5573  4s   -786.7558  4p   -592.6886  4d   -362.2097  4f   -106.4911
   3-  1s -83359.8754  2s -14815.0430  2p -12782.8981  3s  -3533.6579  3p  -2944.9338
       3d  -2327.5553  4s   -786.7537  4p   -592.6865  4d   -362.2076  4f   -106.4891
   4-  1s -83359.8796  2s -14815.0474  2p -12782.9025  3s  -3533.6623  3p  -2944.9383
       3d  -2327.5598  4s   -786.7583  4p   -592.6911  4d   -362.2122  4f   -106.4937
   5-  1s-101601.7009  2s -18632.2125  2p -15753.4939  3s  -4617.0061  3p  -3803.9801
       3d  -3041.2401  4s  -1128.7850  4p   -861.5298  4d   -572.3493  4f   -258.7707
       5s   -227.6622  5p   -148.3843  5d    -60.4281
   6-  1s-101601.6968  2s -18632.2083  2p -15753.4897  3s  -4617.0018  3p  -3803.9758
       3d  -3041.2359  4s  -1128.7806  4p   -861.5254  4d   -572.3449  4f   -258.7663
       5s   -227.6576  5p   -148.3796  5d    -60.4234
   7-  1s-101601.6987  2s -18632.2102  2p -15753.4916  3s  -4617.0037  3p  -3803.9777
       3d  -3041.2377  4s  -1128.7825  4p   -861.5273  4d   -572.3468  4f   -258.7682
       5s   -227.6595  5p   -148.3815  5d    -60.4252
   8-  1s-101601.7033  2s -18632.2148  2p -15753.4962  3s  -4617.0084  3p  -3803.9824
       3d  -3041.2424  4s  -1128.7872  4p   -861.5321  4d   -572.3516  4f   -258.7729
       5s   -227.6644  5p   -148.3864  5d    -60.4302
   9-  1s-101601.7598  2s -18632.2713  2p -15753.5527  3s  -4617.0649  3p  -3804.0389
       3d  -3041.2989  4s  -1128.8438  4p   -861.5886  4d   -572.4081  4f   -258.8295
       5s   -227.7211  5p   -148.4432  5d    -60.4872
  10-  1s-101601.6915  2s -18632.2030  2p -15753.4844  3s  -4616.9966  3p  -3803.9706
       3d  -3041.2306  4s  -1128.7754  4p   -861.5202  4d   -572.3397  4f   -258.7611
       5s   -227.6526  5p   -148.3746  5d    -60.4185
  11-  1s-101601.1372  2s -18631.6464  2p -15752.9278  3s  -4616.4400  3p  -3803.4140
       3d  -3040.6739  4s  -1128.2191  4p   -860.9639  4d   -571.7833  4f   -258.2047
       5s   -227.0964  5p   -147.8184  5d    -59.8609
  12-  1s-101601.1419  2s -18631.6510  2p -15752.9325  3s  -4616.4446  3p  -3803.4186
       3d  -3040.6785  4s  -1128.2235  4p   -860.9683  4d   -571.7877  4f   -258.2091
       5s   -227.1005  5p   -147.8224  5d    -59.8648
  13-  1s-101601.7003  2s -18632.2117  2p -15753.4932  3s  -4617.0052  3p  -3803.9792
       3d  -3041.2393  4s  -1128.7839  4p   -861.5287  4d   -572.3482  4f   -258.7695
       5s   -227.6607  5p   -148.3827  5d    -60.4263
  14-  1s-101601.7640  2s -18632.2755  2p -15753.5569  3s  -4617.0691  3p  -3804.0431
       3d  -3041.3031  4s  -1128.8478  4p   -861.5927  4d   -572.4122  4f   -258.8336
       5s   -227.7250  5p   -148.4471  5d    -60.4909
  15-  1s-101601.7035  2s -18632.2150  2p -15753.4964  3s  -4617.0086  3p  -3803.9826
       3d  -3041.2426  4s  -1128.7874  4p   -861.5322  4d   -572.3517  4f   -258.7731
       5s   -227.6645  5p   -148.3865  5d    -60.4303
  16-  1s-101601.6989  2s -18632.2104  2p -15753.4918  3s  -4617.0040  3p  -3803.9780
       3d  -3041.2380  4s  -1128.7827  4p   -861.5276  4d   -572.3470  4f   -258.7684
       5s   -227.6598  5p   -148.3818  5d    -60.4255
  17-  1s-101601.6981  2s -18632.2095  2p -15753.4909  3s  -4617.0031  3p  -3803.9771
       3d  -3041.2371  4s  -1128.7817  4p   -861.5266  4d   -572.3460  4f   -258.7674
       5s   -227.6586  5p   -148.3806  5d    -60.4242
  18-  1s-101601.7050  2s -18632.2165  2p -15753.4979  3s  -4617.0101  3p  -3803.9842
       3d  -3041.2442  4s  -1128.7889  4p   -861.5338  4d   -572.3532  4f   -258.7746
       5s   -227.6660  5p   -148.3880  5d    -60.4317
  19-  1s-101601.7564  2s -18632.2680  2p -15753.5494  3s  -4617.0616  3p  -3804.0356
       3d  -3041.2956  4s  -1128.8405  4p   -861.5854  4d   -572.4049  4f   -258.8262
       5s   -227.7179  5p   -148.4400  5d    -60.4840
  20-  1s-101601.6935  2s -18632.2050  2p -15753.4864  3s  -4616.9985  3p  -3803.9725
       3d  -3041.2325  4s  -1128.7772  4p   -861.5221  4d   -572.3415  4f   -258.7629
       5s   -227.6542  5p   -148.3762  5d    -60.4200
  21-  1s-101601.1565  2s -18631.6657  2p -15752.9471  3s  -4616.4591  3p  -3803.4332
       3d  -3040.6930  4s  -1128.2379  4p   -860.9827  4d   -571.8021  4f   -258.2235
       5s   -227.1149  5p   -147.8367  5d    -59.8790
  22-  1s-101601.1379  2s -18631.6470  2p -15752.9284  3s  -4616.4406  3p  -3803.4146
       3d  -3040.6745  4s  -1128.2195  4p   -860.9643  4d   -571.7837  4f   -258.2051
       5s   -227.0967  5p   -147.8186  5d    -59.8610
  23-  1s-101601.7005  2s -18632.2120  2p -15753.4934  3s  -4617.0055  3p  -3803.9795
       3d  -3041.2396  4s  -1128.7842  4p   -861.5291  4d   -572.3486  4f   -258.7699
       5s   -227.6612  5p   -148.3832  5d    -60.4269
  24-  1s-101601.7665  2s -18632.2780  2p -15753.5594  3s  -4617.0715  3p  -3804.0455
       3d  -3041.3055  4s  -1128.8501  4p   -861.5950  4d   -572.4144  4f   -258.8358
       5s   -227.7271  5p   -148.4491  5d    -60.4928
```

The ground state in LAK, on a 6×4×1 mesh, where the Fermi level is at 1.3444 eV. Its core levels, by atom, are:

```
       N       E                     dE             d eps       ncg     rms          rms(c)
DAV:  16     0.136395462017E+04   -0.42429E-05   -0.13273E-05  3256   0.999E-03
   1 F= 0.13639546E+04 E0= 0.13640076E+04  d E =-.105960E+00

the core state eigenenergies are
   1-  1s -83394.7704  2s -14837.2164  2p -12807.2606  3s  -3543.7379  3p  -2955.6007
       3d  -2339.5852  4s   -791.6323  4p   -597.5056  4d   -367.0919  4f   -110.7757
   2-  1s -83394.7662  2s -14837.2120  2p -12807.2561  3s  -3543.7333  3p  -2955.5961
       3d  -2339.5806  4s   -791.6275  4p   -597.5008  4d   -367.0870  4f   -110.7708
   3-  1s -83394.7644  2s -14837.2102  2p -12807.2543  3s  -3543.7314  3p  -2955.5942
       3d  -2339.5787  4s   -791.6255  4p   -597.4988  4d   -367.0850  4f   -110.7688
   4-  1s -83394.7689  2s -14837.2148  2p -12807.2590  3s  -3543.7363  3p  -2955.5991
       3d  -2339.5836  4s   -791.6307  4p   -597.5040  4d   -367.0903  4f   -110.7741
   5-  1s-101637.6693  2s -18656.8303  2p -15780.8772  3s  -4628.7637  3p  -3816.4636
       3d  -3055.0988  4s  -1134.6553  4p   -867.3107  4d   -578.3183  4f   -264.4330
       5s   -230.4413  5p   -150.8553  5d    -62.4517
   6-  1s-101637.6630  2s -18656.8240  2p -15780.8709  3s  -4628.7573  3p  -3816.4572
       3d  -3055.0924  4s  -1134.6488  4p   -867.3041  4d   -578.3118  4f   -264.4265
       5s   -230.4346  5p   -150.8486  5d    -62.4449
   7-  1s-101637.6639  2s -18656.8249  2p -15780.8719  3s  -4628.7583  3p  -3816.4581
       3d  -3055.0933  4s  -1134.6497  4p   -867.3051  4d   -578.3127  4f   -264.4274
       5s   -230.4355  5p   -150.8494  5d    -62.4457
   8-  1s-101637.6701  2s -18656.8311  2p -15780.8780  3s  -4628.7645  3p  -3816.4644
       3d  -3055.0995  4s  -1134.6560  4p   -867.3114  4d   -578.3190  4f   -264.4338
       5s   -230.4420  5p   -150.8560  5d    -62.4523
   9-  1s-101637.7020  2s -18656.8632  2p -15780.9101  3s  -4628.7967  3p  -3816.4966
       3d  -3055.1317  4s  -1134.6886  4p   -867.3440  4d   -578.3517  4f   -264.4664
       5s   -230.4750  5p   -150.8892  5d    -62.4857
  10-  1s-101637.6569  2s -18656.8180  2p -15780.8649  3s  -4628.7513  3p  -3816.4512
       3d  -3055.0864  4s  -1134.6429  4p   -867.2983  4d   -578.3059  4f   -264.4207
       5s   -230.4288  5p   -150.8429  5d    -62.4391
  11-  1s-101637.2378  2s -18656.3993  2p -15780.4460  3s  -4628.3362  3p  -3816.0362
       3d  -3054.6708  4s  -1134.2327  4p   -866.8885  4d   -577.8965  4f   -264.0115
       5s   -230.0288  5p   -150.4448  5d    -62.0437
  12-  1s-101637.2418  2s -18656.4032  2p -15780.4500  3s  -4628.3399  3p  -3816.0399
       3d  -3054.6746  4s  -1134.2362  4p   -866.8920  4d   -577.8999  4f   -264.0149
       5s   -230.0317  5p   -150.4476  5d    -62.0464
  13-  1s-101637.6624  2s -18656.8233  2p -15780.8702  3s  -4628.7566  3p  -3816.4565
       3d  -3055.0916  4s  -1134.6480  4p   -867.3033  4d   -578.3109  4f   -264.4256
       5s   -230.4335  5p   -150.8475  5d    -62.4437
  14-  1s-101637.7050  2s -18656.8662  2p -15780.9131  3s  -4628.7997  3p  -3816.4996
       3d  -3055.1347  4s  -1134.6914  4p   -867.3467  4d   -578.3544  4f   -264.4691
       5s   -230.4775  5p   -150.8916  5d    -62.4881
  15-  1s-101637.6701  2s -18656.8311  2p -15780.8780  3s  -4628.7645  3p  -3816.4644
       3d  -3055.0995  4s  -1134.6560  4p   -867.3113  4d   -578.3190  4f   -264.4337
       5s   -230.4419  5p   -150.8559  5d    -62.4523
  16-  1s-101637.6647  2s -18656.8257  2p -15780.8726  3s  -4628.7590  3p  -3816.4589
       3d  -3055.0941  4s  -1134.6505  4p   -867.3059  4d   -578.3135  4f   -264.4282
       5s   -230.4363  5p   -150.8503  5d    -62.4466
  17-  1s-101637.6633  2s -18656.8243  2p -15780.8712  3s  -4628.7575  3p  -3816.4574
       3d  -3055.0926  4s  -1134.6489  4p   -867.3043  4d   -578.3119  4f   -264.4266
       5s   -230.4345  5p   -150.8485  5d    -62.4447
  18-  1s-101637.6712  2s -18656.8322  2p -15780.8791  3s  -4628.7656  3p  -3816.4655
       3d  -3055.1006  4s  -1134.6571  4p   -867.3124  4d   -578.3200  4f   -264.4348
       5s   -230.4429  5p   -150.8569  5d    -62.4532
  19-  1s-101637.6995  2s -18656.8607  2p -15780.9076  3s  -4628.7943  3p  -3816.4941
       3d  -3055.1293  4s  -1134.6861  4p   -867.3415  4d   -578.3492  4f   -264.4640
       5s   -230.4726  5p   -150.8868  5d    -62.4833
  20-  1s-101637.6576  2s -18656.8186  2p -15780.8655  3s  -4628.7519  3p  -3816.4518
       3d  -3055.0870  4s  -1134.6434  4p   -867.2988  4d   -578.3064  4f   -264.4212
       5s   -230.4292  5p   -150.8432  5d    -62.4394
  21-  1s-101637.2538  2s -18656.4151  2p -15780.4619  3s  -4628.3518  3p  -3816.0517
       3d  -3054.6865  4s  -1134.2479  4p   -866.9037  4d   -577.9116  4f   -264.0266
       5s   -230.0432  5p   -150.4591  5d    -62.0577
  22-  1s-101637.2384  2s -18656.3998  2p -15780.4465  3s  -4628.3366  3p  -3816.0366
       3d  -3054.6713  4s  -1134.2330  4p   -866.8888  4d   -577.8967  4f   -264.0117
       5s   -230.0288  5p   -150.4447  5d    -62.0436
  23-  1s-101637.6635  2s -18656.8245  2p -15780.8714  3s  -4628.7578  3p  -3816.4577
       3d  -3055.0929  4s  -1134.6492  4p   -867.3046  4d   -578.3122  4f   -264.4270
       5s   -230.4349  5p   -150.8489  5d    -62.4452
  24-  1s-101637.7063  2s -18656.8674  2p -15780.9143  3s  -4628.8008  3p  -3816.5007
       3d  -3055.1359  4s  -1134.6924  4p   -867.3478  4d   -578.3554  4f   -264.4702
       5s   -230.4784  5p   -150.8924  5d    -62.4888
```

A level's depth is the Fermi level less its own energy:

| Site | Shell | Depth in r²SCAN (eV) | Depth in LAK (eV) |
| --- | --- | --- | --- |
| Hg1 | 4f | 107.793 | 112.120 |
| Hg2 | 4f | 107.789 | 112.115 |
| Hg3 | 4f | 107.787 | 112.113 |
| Hg4 | 4f | 107.792 | 112.118 |
| Fr1 | 4f | 260.069 | 265.777 |
| Fr2 | 4f | 260.064 | 265.771 |
| Fr3 | 4f | 260.066 | 265.772 |
| Fr4 | 4f | 260.071 | 265.778 |
| Fr5 | 4f | 260.127 | 265.811 |
| Fr6 | 4f | 260.059 | 265.765 |
| Fr7 | 4f | 259.503 | 265.356 |
| Fr8 | 4f | 259.507 | 265.359 |
| Fr9 | 4f | 260.067 | 265.770 |
| Fr10 | 4f | 260.132 | 265.813 |
| Fr11 | 4f | 260.071 | 265.778 |
| Fr12 | 4f | 260.066 | 265.773 |
| Fr13 | 4f | 260.065 | 265.771 |
| Fr14 | 4f | 260.073 | 265.779 |
| Fr15 | 4f | 260.124 | 265.808 |
| Fr16 | 4f | 260.061 | 265.766 |
| Fr17 | 4f | 259.521 | 265.371 |
| Fr18 | 4f | 259.503 | 265.356 |
| Fr19 | 4f | 260.068 | 265.771 |
| Fr20 | 4f | 260.134 | 265.815 |

Its holes are made in a supercell of 96 atoms, in which a hole's images lie at least 14.2 Å away. It has no gap, so the electron stays in the cell, at the Fermi level.

The hole in Hg2 gave nothing, since the electrons didn't settle.

A hole in Fr12's 4f shell, on a 3×3×1 mesh. The settings with the hole are below, and then the last cycles without it and with it.

```
ENCUT = 450
LREAL = Auto
NBANDS = 500
ISMEAR = 0
SIGMA = 0.1
METAGGA = R2SCAN
ICORELEVEL = 2
CLNT = 2
CLN = 4
CLL = 3
CLZ = 1
NELECT = 913.0

       N       E                     dE             d eps       ncg     rms          rms(c)
DAV:  16    -0.578987903336E+04   -0.68976E-03   -0.15409E-03  5520   0.402E-02    0.157E-01
DAV:  17    -0.578987909016E+04   -0.56807E-04   -0.16934E-04  3585   0.146E-02
   1 F= -.57898791E+04 E0= -.57896280E+04  d E =-.502246E+00
the core state eigenenergies are
  17-  1s-101601.8434  2s -18632.3549  2p -15753.6363  3s  -4617.1486  3p  -3804.1226
       3d  -3041.3826  4s  -1128.9275  4p   -861.6724  4d   -572.4919  4f   -258.9132
       5s   -227.8049  5p   -148.5269  5d    -60.5707

       N       E                     dE             d eps       ncg     rms          rms(c)
DAV:  20    -0.580539178105E+04   -0.26266E-03   -0.97378E-04  5070   0.343E-02    0.113E-01
DAV:  21    -0.580539181433E+04   -0.33277E-04   -0.58345E-05  3165   0.955E-03
   1 F= -.58053918E+04 E0= -.58051442E+04  d E =-.495284E+00
```

VASP's list of core levels for the supercell without the hole has it at -258.9132 eV, and that run has its Fermi level at 1.1427 eV. So the hole adds (-5805.144) − (-5789.628) + (-258.913) − (1.143) = -275.572 eV to the level's depth.

A hole in Fr18's 4f shell, on a 3×3×1 mesh. The settings with the hole are below, and then the last cycles without it and with it.

```
ENCUT = 450
LREAL = Auto
NBANDS = 500
ISMEAR = 0
SIGMA = 0.1
METAGGA = R2SCAN
ICORELEVEL = 2
CLNT = 2
CLN = 4
CLL = 3
CLZ = 1
NELECT = 913.0

       N       E                     dE             d eps       ncg     rms          rms(c)
DAV:  16    -0.578987904041E+04   -0.70756E-03   -0.16123E-03  5580   0.414E-02    0.153E-01
DAV:  17    -0.578987910219E+04   -0.61783E-04   -0.13886E-04  3540   0.132E-02
   1 F= -.57898791E+04 E0= -.57896280E+04  d E =-.502242E+00
the core state eigenenergies are
  17-  1s-101601.2824  2s -18631.7917  2p -15753.0731  3s  -4616.5855  3p  -3803.5595
       3d  -3040.8193  4s  -1128.3647  4p   -861.1096  4d   -571.9290  4f   -258.3504
       5s   -227.2425  5p   -147.9645  5d    -60.0072

       N       E                     dE             d eps       ncg     rms          rms(c)
DAV:  20    -0.580589314883E+04   -0.11804E-03   -0.18694E-04  3660   0.162E-02    0.189E-01
DAV:  21    -0.580589320261E+04   -0.53781E-04   -0.13010E-04  3420   0.151E-02
   1 F= -.58058932E+04 E0= -.58056425E+04  d E =-.501422E+00
```

VASP's list of core levels for the supercell without the hole has it at -258.3504 eV, and that run has its Fermi level at 1.1426 eV. So the hole adds (-5805.642) − (-5789.628) + (-258.350) − (1.143) = -275.508 eV to the level's depth.

| Site | Depth (eV) | Hole taken from | What it adds (eV) | Sum (eV) |
| --- | --- | --- | --- | --- |
| Fr1 | 260.069 | Fr12 | -275.572 | -15.503 |
| Fr2 | 260.064 | Fr12 | -275.572 | -15.508 |
| Fr3 | 260.066 | Fr12 | -275.572 | -15.506 |
| Fr4 | 260.071 | Fr12 | -275.572 | -15.501 |
| Fr5 | 260.127 | Fr12 | -275.572 | -15.445 |
| Fr6 | 260.059 | Fr12 | -275.572 | -15.513 |
| Fr7 | 259.503 | Fr18 | -275.508 | -16.005 |
| Fr8 | 259.507 | Fr18 | -275.508 | -16.000 |
| Fr9 | 260.067 | Fr12 | -275.572 | -15.505 |
| Fr10 | 260.132 | Fr12 | -275.572 | -15.440 |
| Fr11 | 260.071 | Fr12 | -275.572 | -15.501 |
| Fr12 | 260.066 | Fr12 | -275.572 | -15.506 |
| Fr13 | 260.065 | Fr12 | -275.572 | -15.507 |
| Fr14 | 260.073 | Fr12 | -275.572 | -15.499 |
| Fr15 | 260.124 | Fr12 | -275.572 | -15.448 |
| Fr16 | 260.061 | Fr12 | -275.572 | -15.511 |
| Fr17 | 259.521 | Fr18 | -275.508 | -15.986 |
| Fr18 | 259.503 | Fr18 | -275.508 | -16.004 |
| Fr19 | 260.068 | Fr12 | -275.572 | -15.504 |
| Fr20 | 260.134 | Fr12 | -275.572 | -15.438 |

## Fr, a competing phase

Within 0.02 Å its space group is Im-3m, and its cell of 1 atom has these vectors in Å, which fix x, y and z: a₁ = (4.3107, 2.4888, 1.7525); a₂ = (-4.3107, 2.4888, 1.7525); a₃ = (0.0000, -4.9776, 1.7525). Each atom's number in VASP's tables for this cell (a supercell has its own), its site and its fractional coordinates are:

```
  1 Fr1   0.00000 0.00000 0.00000
```

| Site | Atoms in the cell | Neighbours (within 1.2 times either atom's nearest, as they are or scaled by covalent radii, with no atom but hydrogen between; a cation among anions lists only those) |
| --- | --- | --- |
| Fr1 | 1 | 8 Fr at 5.26–5.28 Å |

The ground state in r²SCAN, on a 8×8×8 mesh, where the Fermi level is at 0.9475 eV. Its core levels, by atom, are:

```
       N       E                     dE             d eps       ncg     rms          rms(c)
DAV:   8    -0.624055876439E+02   -0.19177E-06   -0.10408E-06  2524   0.466E-03
   1 F= -.62405588E+02 E0= -.62400697E+02  d E =-.978087E-02

the core state eigenenergies are
   1-  1s-101602.0361  2s -18632.5476  2p -15753.8290  3s  -4617.3411  3p  -3804.3151
       3d  -3041.5752  4s  -1129.1198  4p   -861.8647  4d   -572.6841  4f   -259.1055
       5s   -227.9968  5p   -148.7187  5d    -60.7624
```

The ground state in LAK, on a 8×8×8 mesh, where the Fermi level is at 0.9428 eV. Its core levels, by atom, are:

```
       N       E                     dE             d eps       ncg     rms          rms(c)
DAV:  12     0.566665202830E+02    0.29384E-08   -0.12823E-07  1664   0.199E-03
   1 F= 0.56666520E+02 E0= 0.56671333E+02  d E =-.962445E-02

the core state eigenenergies are
   1-  1s-101638.0480  2s -18657.2089  2p -15781.2558  3s  -4629.1422  3p  -3816.8421
       3d  -3055.4773  4s  -1135.0336  4p   -867.6889  4d   -578.6965  4f   -264.8113
       5s   -230.8193  5p   -151.2332  5d    -62.8295
```

A level's depth is the Fermi level less its own energy:

| Site | Shell | Depth in r²SCAN (eV) | Depth in LAK (eV) |
| --- | --- | --- | --- |
| Fr1 | 4f | 260.053 | 265.754 |

Its holes are made in a supercell of 27 atoms, in which a hole's images lie at least 15.8 Å away. It has no gap, so the electron stays in the cell, at the Fermi level.

A hole in Fr1's 4f shell, on a 3×3×3 mesh. The settings with the hole are below, and then the last cycles without it and with it.

```
ENCUT = 450
LREAL = Auto
NBANDS = 134
ISMEAR = 0
SIGMA = 0.1
METAGGA = R2SCAN
ICORELEVEL = 2
CLNT = 1
CLN = 4
CLL = 3
CLZ = 1
NELECT = 244.0

       N       E                     dE             d eps       ncg     rms          rms(c)
DAV:   8    -0.168511063529E+04   -0.94537E-04   -0.23170E-04  2016   0.461E-02    0.179E-02
DAV:   9    -0.168511062774E+04    0.75518E-05   -0.12663E-05  1728   0.119E-02
   1 F= -.16851106E+04 E0= -.16850415E+04  d E =-.138292E+00
the core state eigenenergies are
   1-  1s-101602.0356  2s -18632.5472  2p -15753.8286  3s  -4617.3408  3p  -3804.3148
       3d  -3041.5749  4s  -1129.1196  4p   -861.8645  4d   -572.6840  4f   -259.1053
       5s   -227.9968  5p   -148.7187  5d    -60.7625

       N       E                     dE             d eps       ncg     rms          rms(c)
DAV:  14    -0.170058938912E+04   -0.10123E-03   -0.12955E-03  2952   0.546E-02    0.113E-01
DAV:  15    -0.170058941591E+04   -0.26799E-04   -0.10719E-04  2088   0.196E-02
   1 F= -.17005894E+04 E0= -.17005142E+04  d E =-.150390E+00
```

VASP's list of core levels for the supercell without the hole has it at -259.1053 eV, and that run has its Fermi level at 0.9539 eV. So the hole adds (-1700.514) − (-1685.041) + (-259.105) − (0.954) = -275.532 eV to the level's depth.

| Site | Depth (eV) | Hole taken from | What it adds (eV) | Sum (eV) |
| --- | --- | --- | --- | --- |
| Fr1 | 260.053 | Fr1 | -275.532 | -15.479 |

## FrHg2, a competing phase

Within 0.02 Å its space group is Cc, and its cell of 6 atoms has these vectors in Å, which fix x, y and z: a₁ = (5.6182, 0.0287, 0.0220); a₂ = (2.8273, 6.3230, 0.1037); a₃ = (2.8250, -0.4924, 6.3054). Each atom's number in VASP's tables for this cell (a supercell has its own), its site and its fractional coordinates are:

```
  1 Hg1   0.06958 0.09203 0.76455
  2 Hg2   0.93030 0.90711 0.23692
  3 Hg2   0.43134 0.73624 0.40652
  4 Hg1   0.56830 0.26542 0.59317
  5 Fr1   0.75035 0.68788 0.81104
  6 Fr1   0.25012 0.31132 0.18779
```

| Site | Atoms in the cell | Neighbours (within 1.2 times either atom's nearest, as they are or scaled by covalent radii, with no atom but hydrogen between; a cation among anions lists only those) |
| --- | --- | --- |
| Hg1 | 2 | 4 Hg at 3.08–3.27 Å; 6 Fr at 3.75–4.08 Å |
| Hg2 | 2 | 4 Hg at 3.08–3.27 Å; 6 Fr at 3.75–4.10 Å |
| Fr1 | 2 | 12 Hg at 3.75–4.10 Å; 4 Fr at 4.46–4.47 Å |

The ground state in r²SCAN, on a 7×5×5 mesh, where the Fermi level is at 4.0349 eV. Its core levels, by atom, are:

```
       N       E                     dE             d eps       ncg     rms          rms(c)
DAV:   9    -0.323486280093E+03   -0.44711E-06   -0.57462E-07  6880   0.892E-03
   1 F= -.32348628E+03 E0= -.32347866E+03  d E =-.152499E-01

the core state eigenenergies are
   1-  1s -83357.1017  2s -14812.2672  2p -12780.1224  3s  -3530.8819  3p  -2942.1579
       3d  -2324.7792  4s   -783.9782  4p   -589.9110  4d   -359.4321  4f   -103.7136
   2-  1s -83357.1005  2s -14812.2661  2p -12780.1213  3s  -3530.8809  3p  -2942.1568
       3d  -2324.7781  4s   -783.9772  4p   -589.9100  4d   -359.4310  4f   -103.7126
   3-  1s -83357.1016  2s -14812.2673  2p -12780.1224  3s  -3530.8821  3p  -2942.1580
       3d  -2324.7793  4s   -783.9784  4p   -589.9112  4d   -359.4323  4f   -103.7138
   4-  1s -83357.1026  2s -14812.2681  2p -12780.1233  3s  -3530.8828  3p  -2942.1588
       3d  -2324.7801  4s   -783.9791  4p   -589.9119  4d   -359.4330  4f   -103.7145
   5-  1s-101597.9679  2s -18628.4776  2p -15749.7588  3s  -4613.2739  3p  -3800.2480
       3d  -3037.5075  4s  -1125.0568  4p   -857.8020  4d   -568.6217  4f   -255.0433
       5s   -223.9411  5p   -144.6645  5d    -56.7097
   6-  1s-101597.9688  2s -18628.4785  2p -15749.7598  3s  -4613.2748  3p  -3800.2489
       3d  -3037.5084  4s  -1125.0577  4p   -857.8029  4d   -568.6226  4f   -255.0442
       5s   -223.9420  5p   -144.6654  5d    -56.7105
```

The ground state in LAK, on a 7×5×5 mesh, where the Fermi level is at 4.4948 eV. Its core levels, by atom, are:

```
       N       E                     dE             d eps       ncg     rms          rms(c)
DAV:  10     0.344390878442E+03    0.26245E-06   -0.96237E-07  6984   0.101E-02
   1 F= 0.34439088E+03 E0= 0.34439839E+03  d E =-.150189E-01

the core state eigenenergies are
   1-  1s -83391.6096  2s -14834.0542  2p -12804.0984  3s  -3540.5756  3p  -2952.4384
       3d  -2336.4228  4s   -788.4702  4p   -594.3435  4d   -363.9298  4f   -107.6136
   2-  1s -83391.6087  2s -14834.0533  2p -12804.0975  3s  -3540.5748  3p  -2952.4375
       3d  -2336.4219  4s   -788.4694  4p   -594.3428  4d   -363.9290  4f   -107.6129
   3-  1s -83391.6096  2s -14834.0543  2p -12804.0985  3s  -3540.5759  3p  -2952.4386
       3d  -2336.4230  4s   -788.4706  4p   -594.3440  4d   -363.9302  4f   -107.6141
   4-  1s -83391.6104  2s -14834.0550  2p -12804.0992  3s  -3540.5765  3p  -2952.4392
       3d  -2336.4236  4s   -788.4711  4p   -594.3444  4d   -363.9306  4f   -107.6145
   5-  1s-101633.7909  2s -18652.9552  2p -15777.0016  3s  -4624.8978  3p  -3812.5979
       3d  -3051.2319  4s  -1130.8024  4p   -863.4592  4d   -574.4677  4f   -260.5831
       5s   -226.6143  5p   -147.0337  5d    -58.6388
   6-  1s-101633.7918  2s -18652.9560  2p -15777.0024  3s  -4624.8986  3p  -3812.5988
       3d  -3051.2327  4s  -1130.8032  4p   -863.4600  4d   -574.4685  4f   -260.5839
       5s   -226.6151  5p   -147.0345  5d    -58.6395
```

A level's depth is the Fermi level less its own energy:

| Site | Shell | Depth in r²SCAN (eV) | Depth in LAK (eV) |
| --- | --- | --- | --- |
| Hg1 | 4f | 107.749 | 112.109 |
| Hg2 | 4f | 107.748 | 112.108 |
| Fr1 | 4f | 259.079 | 265.078 |

Its holes are made in a supercell of 36 atoms, in which a hole's images lie at least 10.8 Å away. It has no gap, so the electron stays in the cell, at the Fermi level.

A hole in Hg2's 4f shell, on a 4×4×3 mesh. The settings with the hole are below, and then the last cycles without it and with it.

```
ENCUT = 450
LREAL = Auto
NBANDS = 219
ISMEAR = 0
SIGMA = 0.1
NELECT = 405.0
METAGGA = R2SCAN
ICORELEVEL = 2
CLNT = 1
CLN = 4
CLL = 3
CLZ = 1

       N       E                     dE             d eps       ncg     rms          rms(c)
DAV:   6    -0.194289848308E+04   -0.24492E-03   -0.88815E-04 13880   0.743E-02    0.534E-02
DAV:   7    -0.194289851605E+04   -0.32972E-04   -0.54689E-05  7040   0.398E-02
   1 F= -.19428985E+04 E0= -.19428438E+04  d E =-.109507E+00
the core state eigenenergies are
   1-  1s -83358.3193  2s -14813.4978  2p -12781.3518  3s  -3532.1300  3p  -2943.4063
       3d  -2326.0256  4s   -785.2516  4p   -591.1871  4d   -360.7104  4f   -104.9945

       N       E                     dE             d eps       ncg     rms          rms(c)
DAV:  14    -0.233828781286E+04   -0.56958E-04   -0.11138E-04  8136   0.411E-02    0.672E-02
DAV:  15    -0.233828783866E+04   -0.25805E-04   -0.67455E-05  7328   0.263E-02
   1 F= -.23382878E+04 E0= -.23382342E+04  d E =-.107225E+00
```

VASP's list of core levels for the supercell without the hole has it at -104.9945 eV, and that run has its Fermi level at 2.7289 eV. So the hole adds (-2338.234) − (-1942.844) + (-104.995) − (2.729) = -503.114 eV to the level's depth.

A hole in Fr1's 4f shell, on a 4×4×3 mesh. The settings with the hole are below, and then the last cycles without it and with it.

```
ENCUT = 450
LREAL = Auto
NBANDS = 215
ISMEAR = 0
SIGMA = 0.1
METAGGA = R2SCAN
ICORELEVEL = 2
CLNT = 2
CLN = 4
CLL = 3
CLZ = 1
NELECT = 397.0

       N       E                     dE             d eps       ncg     rms          rms(c)
DAV:   7    -0.194299514499E+04   -0.36519E-04   -0.42345E-05  6576   0.195E-02    0.182E-02
DAV:   8    -0.194299514903E+04   -0.40383E-05   -0.12242E-05  6008   0.891E-03
   1 F= -.19429951E+04 E0= -.19429404E+04  d E =-.109493E+00
the core state eigenenergies are
  25-  1s-101599.3477  2s -18629.8574  2p -15751.1386  3s  -4614.6537  3p  -3801.6278
       3d  -3038.8873  4s  -1126.4367  4p   -859.1819  4d   -570.0016  4f   -256.4231
       5s   -225.3210  5p   -146.0444  5d    -58.0895

       N       E                     dE             d eps       ncg     rms          rms(c)
DAV:  29    -0.195941197408E+04    0.16782E-03   -0.22459E-04  8120   0.411E-02    0.265E-01
DAV:  30    -0.195941195213E+04    0.21944E-04   -0.92038E-05  7848   0.185E-02
   1 F= -.19594120E+04 E0= -.19593556E+04  d E =-.112686E+00
```

VASP's list of core levels for the supercell without the hole has it at -256.4231 eV, and that run has its Fermi level at 2.6713 eV. So the hole adds (-1959.356) − (-1942.940) + (-256.423) − (2.671) = -275.510 eV to the level's depth.

| Site | Depth (eV) | Hole taken from | What it adds (eV) | Sum (eV) |
| --- | --- | --- | --- | --- |
| Hg1 | 107.749 | Hg2 | -503.114 | -395.365 |
| Hg2 | 107.748 | Hg2 | -503.114 | -395.366 |
| Fr1 | 259.079 | Fr1 | -275.510 | -16.431 |

## Shifts

The mean of Fr's sums in Fr, weighted by atoms, is -15.479 eV. So Fr1's line lies at -15.503 − (-15.479) = -0.02 eV from it. The column without the hole is the same difference of the depths alone, and the error bar is how much that changes in LAK.

| Element | Reference | Mean of its sums (eV) |
| --- | --- | --- |
| Fr | Fr | -15.479 |

| Line | Phase | Site | Atoms | Reference | Shift (eV) | That shell's level, without the hole (eV) | Own hole |
| --- | --- | --- | --- | --- | --- | --- | --- |
| Fr 4f | S147 | Fr1 | 1 | Fr | -0.02 ± 0.01 | +0.02 | no |
| Fr 4f | S147 | Fr2 | 1 | Fr | -0.03 ± 0.01 | +0.01 | no |
| Fr 4f | S147 | Fr3 | 1 | Fr | -0.03 ± <0.01 | +0.01 | no |
| Fr 4f | S147 | Fr4 | 1 | Fr | -0.02 ± 0.01 | +0.02 | no |
| Fr 4f | S147 | Fr5 | 1 | Fr | +0.03 ± 0.02 | +0.07 | no |
| Fr 4f | S147 | Fr6 | 1 | Fr | -0.03 ± <0.01 | +0.01 | no |
| Fr 4f | S147 | Fr7 | 1 | Fr | -0.53 ± 0.15 | -0.55 | no |
| Fr 4f | S147 | Fr8 | 1 | Fr | -0.52 ± 0.15 | -0.55 | no |
| Fr 4f | S147 | Fr9 | 1 | Fr | -0.03 ± <0.01 | +0.01 | no |
| Fr 4f | S147 | Fr10 | 1 | Fr | +0.04 ± 0.02 | +0.08 | no |
| Fr 4f | S147 | Fr11 | 1 | Fr | -0.02 ± 0.01 | +0.02 | no |
| Fr 4f | S147 | Fr12 | 1 | Fr | -0.03 ± 0.01 | +0.01 | yes |
| Fr 4f | S147 | Fr13 | 1 | Fr | -0.03 ± <0.01 | +0.01 | no |
| Fr 4f | S147 | Fr14 | 1 | Fr | -0.02 ± 0.01 | +0.02 | no |
| Fr 4f | S147 | Fr15 | 1 | Fr | +0.03 ± 0.02 | +0.07 | no |
| Fr 4f | S147 | Fr16 | 1 | Fr | -0.03 ± <0.01 | +0.01 | no |
| Fr 4f | S147 | Fr17 | 1 | Fr | -0.51 ± 0.15 | -0.53 | no |
| Fr 4f | S147 | Fr18 | 1 | Fr | -0.53 ± 0.15 | -0.55 | yes |
| Fr 4f | S147 | Fr19 | 1 | Fr | -0.03 ± <0.01 | +0.01 | no |
| Fr 4f | S147 | Fr20 | 1 | Fr | +0.04 ± 0.02 | +0.08 | no |
| Fr 4f | FrHg2 | Fr1 | 2 | Fr | -0.95 ± 0.30 | -0.97 | yes |

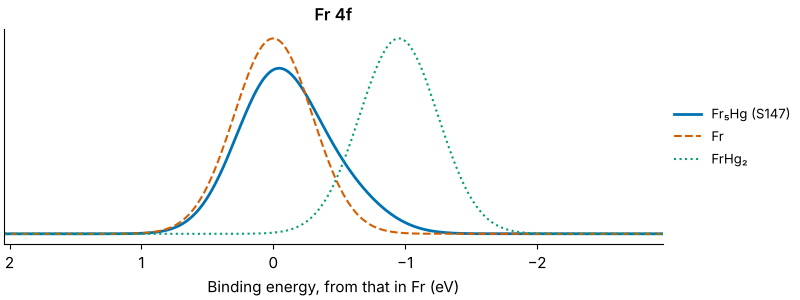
The core-level photoemission lines of Fr5Hg (S147) and of its competing phases, with a core hole, in r²SCAN. Each crystal's energies are counted from its own valence top, or Fermi level if it has no gap, so unless both are metals, an offset between two crystals' lines includes the difference between those zeros. Each panel's zero is the mean line of the phase that its axis names. Lines are drawn 0.7 eV wide, without spin–orbit partners or satellites.

## Wall times

Each is the whole time from the start to the converged result. Like runs can differ several times over from one machine to another.

```
VASP, r²SCAN, core levels, Fr5Hg (S147), 24 atoms, 500 eV, 6×4×1 k-points: 28.8 min on 16 virtual CPU cores (Intel(R) Xeon(R) Processor)
VASP, LAK, core levels, Fr5Hg (S147), 24 atoms, 500 eV, 6×4×1 k-points: 15.7 min on 16 virtual CPU cores (AMD EPYC)
VASP, r²SCAN, ground state and a hole in Fr12's 4f, Fr5Hg (S147), 96 atoms, 450 eV, 3×3×1 k-points: 200.6 min on 60 virtual CPU cores (AMD EPYC)
VASP, r²SCAN, ground state and a hole in Fr18's 4f, Fr5Hg (S147), 96 atoms, 450 eV, 3×3×1 k-points: 83.3 min on 60 virtual CPU cores (AMD EPYC)
VASP, r²SCAN, core levels, Fr, 1 atoms, 500 eV, 8×8×8 k-points: 0.23 min on 16 virtual CPU cores (AMD EPYC)
VASP, LAK, core levels, Fr, 1 atoms, 500 eV, 8×8×8 k-points: 0.38 min on 16 virtual CPU cores (AMD EPYC)
VASP, r²SCAN, ground state and a hole in Fr1's 4f, Fr, 27 atoms, 450 eV, 3×3×3 k-points: 37.8 min on 16 virtual CPU cores (Intel(R) Xeon(R) Processor @ 2.80GHz)
VASP, r²SCAN, core levels, FrHg2, 6 atoms, 500 eV, 7×5×5 k-points: 1.8 min on 16 virtual CPU cores (AMD EPYC)
VASP, LAK, core levels, FrHg2, 6 atoms, 500 eV, 7×5×5 k-points: 3.4 min on 16 virtual CPU cores (AMD EPYC)
VASP, r²SCAN, ground state and a hole in Hg2's 4f, FrHg2, 36 atoms, 450 eV, 4×4×3 k-points: 18.5 min on 16 virtual CPU cores (AMD EPYC)
VASP, r²SCAN, ground state and a hole in Fr1's 4f, FrHg2, 36 atoms, 450 eV, 4×4×3 k-points: 55.4 min on 16 virtual CPU cores (AMD EPYC)
```
